# Polymorphs under pressure: SrMnAg2I8, polymorph F2

DFT here is VASP in r²SCAN+rVV10.

The nominal charges in SrMnAg2I8 are Sr +2, Mn +4, Ag +1 and I -1.

## The polymorphs of SrMnAg2I8 under pressure

Pressure favours the denser polymorph, since its free energy rises at a rate equal to its volume. All are counted from F2, which has the lowest free energy at 300 K among those calculated in DFT, though it need not have the lowest static energy. To first order, one that lies ΔF above it and differs in volume by ΔV overtakes it at P = −ΔF/ΔV, where one GPa times one Å³ is 6.2415 meV. The static energy ΔE gives a second estimate, without vibrations or the orderings' entropy.

No new runs are needed for this. A static energy is that of the polymorph's lowest state, as it was relaxed for the ranking in r²SCAN+rVV10 without a U and with spins started parallel, with no spin–orbit coupling, and a volume is the mean over its states by their shares at 300 K. The free energies are those of the polymorphs' ranking, which adds the learned potential's harmonic vibrations and the orderings' entropy to DFT's energies. A relaxation settles a volume only roughly, so a ΔV within a chosen 0.5%, here 0.18 Å³/atom, is taken to leave the crossing unresolved.

| polymorph | volume (Å³/atom) | ΔV (Å³/atom) | ΔF at 300 K (meV/atom) | static ΔE (meV/atom) | crossing at 300 K (GPa) | static crossing (GPa) |
| --- | --- | --- | --- | --- | --- | --- |
| F2 | 35.966 | 0.000 | 0.00 | 0.00 | — | — |
| S14 | 35.947 | -0.019 | +0.28 | +0.11 | unresolved | unresolved |
| S11 | 36.038 | +0.072 | +0.80 | +0.84 | unresolved | unresolved |
| S15 | 36.029 | +0.063 | +1.20 | +0.97 | unresolved | unresolved |
| S19 | 36.029 | +0.063 | +1.33 | +1.05 | unresolved | unresolved |
| F3 | 35.880 | -0.086 | +2.28 | +1.08 | unresolved | unresolved |
| F1 | 35.967 | +0.001 | +2.50 | +0.29 | unresolved | unresolved |
| S3 | 36.167 | +0.201 | +3.96 | +3.33 | none | none |
| S55 | 36.013 | +0.047 | +4.54 | +4.92 | unresolved | unresolved |
| S25 | 36.530 | +0.564 | +4.82 | +5.37 | none | none |
| F3-2 | 36.337 | +0.371 | +6.28 | +4.97 | none | none |
| S320 | 35.748 | -0.218 | +7.33 | +8.55 | above 3.7 | above 3.7 |
| S143 | 36.614 | +0.648 | +7.36 | +10.06 | none | none |
| S76 | 38.135 | +2.169 | +9.25 | +6.57 | none | none |
| S279 | 36.402 | +0.436 | +9.74 | +10.32 | none | none |
| S708 | 37.228 | +1.262 | +14.53 | +16.70 | none | none |

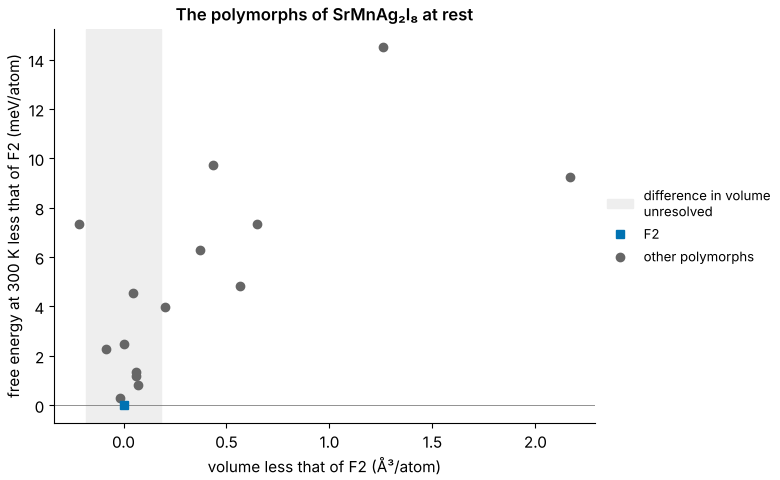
Each polymorph's free energy at 300 K against its static volume, both counted from those of F2. Pressure favours the points to the left.

First order neglects that two polymorphs may compress differently, so it holds only at a pressure that is small beside the bulk modulus. That of F2 is 18.6 GPa, and the order is followed to a fifth of it, 3.7 GPa. No polymorph that is more than 0.5% denser overtakes F2 at 300 K up to 3.7 GPa. Allowing for a volume that is up to 0.18 Å³/atom smaller than calculated, S14, S11, S15, S19, F3, F1 and S320 might overtake F2 below 3.7 GPa.

### How far to trust it

The thermal terms are the learned potential's and harmonic, which is poor for a polymorph with soft modes, and nothing here measures their error. The volumes are static ones at rest, so thermal expansion is left out. Only polymorphs that were calculated in DFT are compared, so a denser one that is high at rest would be missed, and so would decomposition into other compounds. The first-order comparison has no U, whose effect on that order wasn't calculated.
